# Growing a film: the amorphous limit and substrates: KLuBr4, polymorph S2

The nominal charges in KLuBr4 are K +1, Lu +3 and Br -1.

Five copies of S1, of 108 atoms each, were melted in the learned potential at 2000 K, which is superheated and no melting point, and held there for 8 ps. Each liquid was relaxed as it stood, and also cooled from 1500 to 400 K at 34.4 K/ps and then relaxed.

To melt it, the crystal was expanded and heated in steps. The slowest element's mean square displacement in each step, as the median of the five, and then in each held liquid over its second half:
```
1200 K  0.80 Å²
1600 K  2.11 Å²
2000 K  5.05 Å²
in the liquids: 7.2 12.9 7.1 5.6 6.5 Å²
```

Energies in meV/atom at 0 K. Strongest Bragg peak (S1 has 0.85; above 0.5 not counted as a glass). Share of the nominal anions bonded to another one.
```
melt  quench   E - E(S1)  V/V(S1)  Bragg peak  paired anions
   1  at once      +77.4     1.08        0.17           0.00
   2  at once      +83.7     1.05        0.12           0.00
   3  at once      +65.1     1.08        0.14           0.00
   4  at once      +59.7     1.09        0.16           0.00
   5  at once      +64.6     1.11        0.20           0.00
   1  cooled       +71.5     1.13        0.18           0.00
   2  cooled       +47.7     1.05        0.17           0.00
   3  cooled       +56.7     1.11        0.16           0.00
   4  cooled       +54.1     1.10        0.14           0.00
   5  cooled       +60.8     1.11        0.18           0.00
at once: 5 glasses, lowest +59.7, mean +70.1, standard deviation 10.0
cooled: 5 glasses, lowest +47.7, mean +58.2, standard deviation 8.8
```

The samples are small and were cooled in picoseconds, so a real amorphous film would lie lower, and the limit is an upper bound. The standard deviation is between melts, and leaves out the error of the potential. Only lattices were compared, with nothing calculated of the interface or of reactions at it. Matches in large cells often arise by chance.

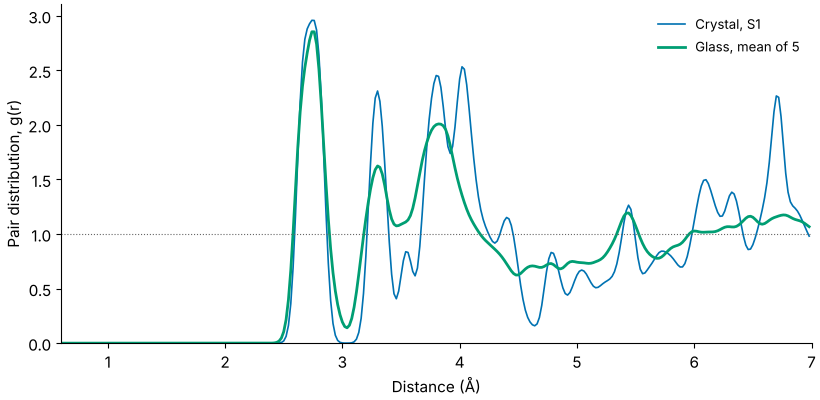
The pair distribution of all atoms in S1 and in the cooled glasses, broadened by 0.05 Å.

Each close polymorph's matches follow. Planes are indexed in the conventional cell on the first line, and a positive strain stretches the film.

```
S2: P2_1/c, a b c 7.126 6.704 17.614, angles 90.0 106.1 90.0, from DFT
substrate  face        film plane  cells, film:substrate  area (Å²)  film's strains (%)
Cu         (1 1 1)     (0 0 1)                      2:17       93.3  +0.60 -2.90
CdTe       (1 1 0)     (0 0 1)                       2:3       90.3  -2.69 -2.91
substrates that match: 2 of 29
```

```
S1: P-1, a b c 6.733 12.898 14.340, angles 78.5 83.3 81.7, from DFT
substrate  face        film plane  cells, film:substrate  area (Å²)  film's strains (%)
SrTiO3     (1 1 0)     (0 0 1)                       1:4       85.9  +1.48 -1.48
GaP        (1 1 0)     (0 0 1)                       1:4       83.7  +0.16 -2.77
Si         (1 1 0)     (0 0 1)                       1:4       83.5  +0.07 -2.86
substrates that match: 3 of 29
```

```
S5: P-1, a b c 6.731 7.532 9.237, angles 98.8 103.4 114.5, from DFT
substrate  face        film plane  cells, film:substrate  area (Å²)  film's strains (%)
Pt         (1 1 1)     (1 0 -1)                     1:10       66.8  -0.74 -2.60
Cu         (1 1 1)     (0 0 1)                      2:17       93.3  +2.19 -1.03
MgF2       (1 1 0)     (0 1 0)                       2:6      118.1  -0.74 -1.61
KCl        (0 0 1)     (0 1 0)                       2:6      116.5  -1.29 -2.48
substrates that match: 4 of 29
```

```
S4: P-1, a b c 6.720 14.264 17.247, angles 83.5 89.0 77.1, from DFT
substrates that match: 0 of 29
```

```
S3: P2_1/c, a b c 17.330 6.729 13.778, angles 90.0 96.0 90.0, from DFT
substrate  face        film plane  cells, film:substrate  area (Å²)  film's strains (%)
Cu         (1 1 1)     (1 0 0)                      1:17       93.3  +2.55 -1.83
substrates that match: 1 of 29
```

```
S6: P2_1/c, a b c 6.847 14.086 9.028, angles 90.0 111.0 90.0, from DFT
substrate  face        film plane  cells, film:substrate  area (Å²)  film's strains (%)
MgO        (1 1 1)     (0 1 0)                      2:15      113.8  +1.12 -2.45
Cu         (1 1 1)     (0 1 0)                      2:21      115.3  +2.53 -2.57
LiNbO3     (0 0 0 1)   (0 1 0)                       2:5      113.3  +0.88 -2.68
substrates that match: 3 of 29
```

```
S8: P-1, a b c 6.866 9.302 19.509, angles 81.1 88.5 76.3, from DFT
substrates that match: 0 of 29
```

```
S7: P2_1/c, a b c 6.860 8.303 14.496, angles 90.0 93.1 90.0, from DFT
substrate  face        film plane  cells, film:substrate  area (Å²)  film's strains (%)
Al2O3      (0 0 0 1)   (1 0 0)                       1:6      117.2  -0.92 -1.70
AlN        (0 0 0 1)   (1 0 0)                      1:14      116.6  -1.17 -1.95
LiF        (0 0 1)     (0 0 1)                      2:15      118.6  +2.48 +1.61
SiC        (0 0 0 1)   (0 0 1)                      2:14      114.6  +2.67 -2.04
substrates that match: 4 of 29
```

```
S11: Pbcn, a b c 7.011 17.671 7.001, angles 90.0 90.0 90.0, from DFT
substrate  face        film plane  cells, film:substrate  area (Å²)  film's strains (%)
KCl        (0 0 1)     (0 1 0)                       2:5       97.0  -0.51 -0.65
BaF2       (0 0 1)     (0 1 0)                       2:5       95.0  -1.54 -1.68
LiF        (0 0 1)     (0 1 0)                      2:13      102.8  +2.41 +2.26
Pt         (1 1 1)     (0 1 0)                      2:15      100.2  +2.94 -0.81
substrates that match: 4 of 29
```

Those substrates' conventional cells, in Å, as relaxed in r²SCAN+rVV10:
```
Cu       Fm-3m     3.561 3.561 3.561
CdTe     F-43m     6.523 6.523 6.523
SrTiO3   Pm-3m     3.897 3.897 3.897
GaP      F-43m     5.439 5.439 5.439
Si       Fd-3m     5.434 5.434 5.434
Pt       Fm-3m     3.929 3.929 3.929
MgF2     P4_2/mnm  4.595 4.595 3.030
KCl      Fm-3m     6.230 6.230 6.230
MgO      Fm-3m     4.187 4.187 4.187
LiNbO3   R3c       5.115 5.115 13.844
Al2O3    R-3c      4.750 4.750 12.962
AlN      P6_3mc    3.101 3.101 4.969
LiF      Fm-3m     3.977 3.977 3.977
SiC      P6_3mc    3.074 3.074 10.063
BaF2     Fm-3m     6.166 6.166 6.166
```
